# Local structure and the atoms' vibrations: K6CaPbSe4O12F2, polymorph F1

The nominal charges in K6CaPbSe4O12F2 are K +1, Ca +2, Pb +2, Se +4, O -2 and F -1.

The phonons here are calculated in the learned interatomic potential that was used for the structure search.

Total scattering and X-ray absorption fine structure see distances between atoms, blurred by vibration. Neighbours tend to move together, so the blur is less than their separate motions would give. For two atoms joined by the unit vector d, the mean square relative displacement is σ² = d·U₁·d + d·U₂·d − 2⟨(d·u₁)(d·u₂)⟩, where U is an atom's own mean square displacement and the last term is summed over all the phonons with their phases.

Polymorph F1 is an ensemble of orderings, and the values are those of ordering F1-3 (P1, 52 atoms) alone. It stands for 97% of the weight at 300 K, which is its own and that of any other orderings that weren't calculated and are assigned to it. It is periodic, so disorder among the sites isn't included. In DFT F1-1 relaxes to the same structure as F1-3, so their shares are added.

## Polymorph F1

The phonons are the learned potential's, from a supercell of 2392 atoms and a mesh of 10×8×4 wave vectors. Distances are those of its static structure, with no thermal expansion.

### Near contacts

Each row is a set of contacts that symmetry makes equal, in the first shell of its two elements. Two elements are listed if their shortest distance is within 1.25 times the larger of their nearest-neighbour distances. A shell ends at the widest gap in their distances that begins within 1.35 times the shortest. σ² is in Å². The last column is the share of the two atoms' separate motion at 300 K that their moving together removes.

| Pair | Length (Å) | In the primitive cell | σ² at 20 K | σ² at 100 K | σ² at 200 K | σ² at 300 K | σ² at 450 K | σ² at 600 K | Correlation |
| --- | --- | --- | --- | --- | --- | --- | --- | --- | --- |
| K–O | 2.529 | 1 | 0.0045 | 0.0058 | 0.0088 | 0.0121 | 0.0174 | 0.0228 | 78% |
| K–O | 2.547 | 1 | 0.0047 | 0.0058 | 0.0086 | 0.0119 | 0.0170 | 0.0222 | 79% |
| K–O | 2.568 | 1 | 0.0049 | 0.0062 | 0.0094 | 0.0130 | 0.0187 | 0.0245 | 75% |
| K–O | 2.573 | 1 | 0.0050 | 0.0069 | 0.0110 | 0.0154 | 0.0222 | 0.0292 | 75% |
| K–O | 2.651 | 1 | 0.0060 | 0.0077 | 0.0117 | 0.0164 | 0.0236 | 0.0311 | 76% |
| K–O | 2.656 | 1 | 0.0062 | 0.0077 | 0.0115 | 0.0160 | 0.0231 | 0.0303 | 72% |
| K–O | 2.680 | 1 | 0.0064 | 0.0085 | 0.0132 | 0.0186 | 0.0270 | 0.0355 | 72% |
| K–O | 2.706 | 1 | 0.0068 | 0.0090 | 0.0141 | 0.0199 | 0.0289 | 0.0381 | 69% |
| K–O | 2.741 | 1 | 0.0071 | 0.0090 | 0.0139 | 0.0195 | 0.0283 | 0.0373 | 64% |
| K–O | 2.755 | 1 | 0.0078 | 0.0103 | 0.0165 | 0.0233 | 0.0341 | 0.0450 | 50% |
| K–O | 2.757 | 1 | 0.0077 | 0.0100 | 0.0159 | 0.0225 | 0.0328 | 0.0433 | 50% |
| K–O | 2.760 | 1 | 0.0073 | 0.0096 | 0.0152 | 0.0215 | 0.0312 | 0.0412 | 61% |
| K–O | 2.761 | 1 | 0.0081 | 0.0116 | 0.0191 | 0.0273 | 0.0400 | 0.0529 | 45% |
| K–O | 2.766 | 1 | 0.0075 | 0.0098 | 0.0156 | 0.0220 | 0.0321 | 0.0423 | 46% |
| K–O | 2.766 | 1 | 0.0076 | 0.0102 | 0.0163 | 0.0231 | 0.0337 | 0.0446 | 44% |
| K–O | 2.792 | 1 | 0.0078 | 0.0102 | 0.0161 | 0.0228 | 0.0333 | 0.0439 | 46% |
| K–O | 2.794 | 1 | 0.0080 | 0.0108 | 0.0174 | 0.0248 | 0.0363 | 0.0480 | 47% |
| K–O | 2.795 | 1 | 0.0086 | 0.0126 | 0.0210 | 0.0302 | 0.0444 | 0.0587 | 42% |
| K–O | 2.797 | 1 | 0.0078 | 0.0105 | 0.0168 | 0.0238 | 0.0347 | 0.0458 | 46% |
| K–O | 2.808 | 1 | 0.0080 | 0.0105 | 0.0169 | 0.0240 | 0.0350 | 0.0462 | 41% |
| K–O | 2.810 | 1 | 0.0081 | 0.0116 | 0.0189 | 0.0270 | 0.0395 | 0.0522 | 49% |
| K–O | 2.815 | 1 | 0.0086 | 0.0122 | 0.0203 | 0.0291 | 0.0427 | 0.0564 | 62% |
| K–O | 2.817 | 1 | 0.0083 | 0.0113 | 0.0184 | 0.0262 | 0.0384 | 0.0508 | 43% |
| K–O | 2.823 | 1 | 0.0075 | 0.0101 | 0.0160 | 0.0227 | 0.0331 | 0.0437 | 38% |
| K–O | 2.841 | 1 | 0.0092 | 0.0143 | 0.0244 | 0.0352 | 0.0519 | 0.0687 | 39% |
| K–O | 2.849 | 1 | 0.0082 | 0.0117 | 0.0192 | 0.0274 | 0.0402 | 0.0531 | 38% |
| K–O | 2.871 | 1 | 0.0092 | 0.0133 | 0.0222 | 0.0318 | 0.0468 | 0.0620 | 38% |
| K–O | 2.871 | 1 | 0.0084 | 0.0127 | 0.0212 | 0.0305 | 0.0448 | 0.0593 | 25% |
| K–O | 2.874 | 1 | 0.0091 | 0.0129 | 0.0213 | 0.0306 | 0.0449 | 0.0595 | 35% |
| K–O | 2.879 | 1 | 0.0097 | 0.0153 | 0.0262 | 0.0380 | 0.0560 | 0.0742 | 35% |
| K–O | 2.883 | 1 | 0.0101 | 0.0161 | 0.0278 | 0.0403 | 0.0594 | 0.0788 | 31% |
| K–O | 2.884 | 1 | 0.0092 | 0.0152 | 0.0261 | 0.0378 | 0.0558 | 0.0739 | 27% |
| K–O | 2.885 | 1 | 0.0092 | 0.0131 | 0.0217 | 0.0311 | 0.0458 | 0.0606 | 33% |
| K–O | 2.892 | 1 | 0.0109 | 0.0177 | 0.0309 | 0.0450 | 0.0665 | 0.0882 | 59% |
| K–O | 2.894 | 1 | 0.0097 | 0.0147 | 0.0249 | 0.0360 | 0.0530 | 0.0702 | 31% |
| K–O | 2.905 | 1 | 0.0108 | 0.0172 | 0.0298 | 0.0433 | 0.0641 | 0.0850 | 55% |
| K–O | 2.909 | 1 | 0.0101 | 0.0158 | 0.0271 | 0.0393 | 0.0580 | 0.0769 | 25% |
| K–O | 2.911 | 1 | 0.0098 | 0.0156 | 0.0268 | 0.0388 | 0.0573 | 0.0759 | 28% |
| K–O | 2.921 | 1 | 0.0114 | 0.0191 | 0.0336 | 0.0490 | 0.0726 | 0.0963 | 44% |
| K–O | 2.927 | 1 | 0.0099 | 0.0154 | 0.0263 | 0.0380 | 0.0561 | 0.0743 | 27% |
| K–O | 2.931 | 1 | 0.0100 | 0.0159 | 0.0273 | 0.0396 | 0.0584 | 0.0774 | 25% |
| K–O | 2.934 | 1 | 0.0131 | 0.0248 | 0.0450 | 0.0662 | 0.0983 | 0.1306 | 47% |
| K–O | 2.944 | 1 | 0.0102 | 0.0163 | 0.0282 | 0.0410 | 0.0605 | 0.0802 | 34% |
| K–O | 2.944 | 1 | 0.0103 | 0.0170 | 0.0296 | 0.0431 | 0.0636 | 0.0844 | 21% |
| K–O | 2.970 | 1 | 0.0109 | 0.0188 | 0.0331 | 0.0483 | 0.0715 | 0.0949 | 18% |
| K–O | 2.979 | 1 | 0.0104 | 0.0166 | 0.0287 | 0.0417 | 0.0615 | 0.0816 | 18% |
| K–O | 2.981 | 1 | 0.0109 | 0.0185 | 0.0326 | 0.0475 | 0.0703 | 0.0933 | 30% |
| K–O | 2.984 | 1 | 0.0100 | 0.0156 | 0.0268 | 0.0388 | 0.0572 | 0.0758 | 20% |
| K–O | 2.988 | 1 | 0.0124 | 0.0243 | 0.0440 | 0.0647 | 0.0960 | 0.1276 | 14% |
| K–O | 2.999 | 1 | 0.0107 | 0.0177 | 0.0310 | 0.0451 | 0.0668 | 0.0886 | 15% |
| K–O | 3.005 | 1 | 0.0139 | 0.0299 | 0.0553 | 0.0816 | 0.1214 | 0.1614 | 9% |
| K–O | 3.009 | 1 | 0.0115 | 0.0193 | 0.0340 | 0.0495 | 0.0733 | 0.0973 | 23% |
| K–O | 3.022 | 1 | 0.0122 | 0.0228 | 0.0410 | 0.0601 | 0.0892 | 0.1184 | 13% |
| K–O | 3.025 | 1 | 0.0105 | 0.0171 | 0.0298 | 0.0432 | 0.0639 | 0.0848 | 13% |
| K–O | 3.030 | 1 | 0.0133 | 0.0266 | 0.0486 | 0.0715 | 0.1063 | 0.1412 | 4% |
| K–O | 3.030 | 1 | 0.0120 | 0.0210 | 0.0374 | 0.0547 | 0.0811 | 0.1077 | 16% |
| K–O | 3.063 | 1 | 0.0133 | 0.0263 | 0.0480 | 0.0706 | 0.1049 | 0.1394 | 1% |
| K–O | 3.064 | 1 | 0.0123 | 0.0215 | 0.0384 | 0.0561 | 0.0833 | 0.1106 | 21% |
| K–O | 3.084 | 1 | 0.0124 | 0.0230 | 0.0415 | 0.0608 | 0.0902 | 0.1198 | 3% |
| K–O | 3.098 | 1 | 0.0159 | 0.0377 | 0.0708 | 0.1048 | 0.1563 | 0.2079 | −9% |
| K–O | 3.109 | 1 | 0.0095 | 0.0164 | 0.0287 | 0.0417 | 0.0615 | 0.0816 | 26% |
| K–O | 3.113 | 1 | 0.0128 | 0.0231 | 0.0416 | 0.0610 | 0.0906 | 0.1203 | 15% |
| K–O | 3.124 | 1 | 0.0098 | 0.0179 | 0.0316 | 0.0460 | 0.0681 | 0.0904 | 22% |
| K–O | 3.131 | 1 | 0.0135 | 0.0274 | 0.0503 | 0.0740 | 0.1100 | 0.1463 | 0% |
| K–O | 3.133 | 1 | 0.0143 | 0.0305 | 0.0564 | 0.0832 | 0.1238 | 0.1646 | 0% |
| K–O | 3.149 | 1 | 0.0157 | 0.0371 | 0.0697 | 0.1032 | 0.1538 | 0.2046 | −9% |
| K–O | 3.226 | 1 | 0.0143 | 0.0290 | 0.0533 | 0.0786 | 0.1169 | 0.1554 | −4% |
| K–O | 3.232 | 1 | 0.0134 | 0.0252 | 0.0457 | 0.0671 | 0.0997 | 0.1325 | 5% |
| K–O | 3.275 | 1 | 0.0163 | 0.0378 | 0.0709 | 0.1050 | 0.1565 | 0.2082 | −14% |
| Ca–O | 2.289 | 1 | 0.0038 | 0.0045 | 0.0061 | 0.0081 | 0.0113 | 0.0146 | 68% |
| Ca–O | 2.296 | 1 | 0.0036 | 0.0040 | 0.0052 | 0.0068 | 0.0093 | 0.0120 | 73% |
| Ca–O | 2.302 | 1 | 0.0037 | 0.0041 | 0.0054 | 0.0071 | 0.0098 | 0.0126 | 69% |
| Ca–O | 2.307 | 1 | 0.0038 | 0.0042 | 0.0055 | 0.0071 | 0.0098 | 0.0127 | 76% |
| Ca–O | 2.312 | 1 | 0.0038 | 0.0044 | 0.0059 | 0.0078 | 0.0108 | 0.0140 | 69% |
| Ca–O | 2.313 | 1 | 0.0039 | 0.0042 | 0.0055 | 0.0072 | 0.0099 | 0.0128 | 76% |
| Ca–O | 2.327 | 1 | 0.0041 | 0.0045 | 0.0061 | 0.0080 | 0.0111 | 0.0144 | 75% |
| Ca–O | 2.331 | 1 | 0.0041 | 0.0045 | 0.0061 | 0.0081 | 0.0113 | 0.0146 | 75% |
| Se–O | 1.668 | 1 | 0.0015 | 0.0015 | 0.0016 | 0.0016 | 0.0018 | 0.0021 | 96% |
| Se–O | 1.669 | 1 | 0.0015 | 0.0015 | 0.0016 | 0.0016 | 0.0018 | 0.0021 | 96% |
| Se–O | 1.675 | 1 | 0.0015 | 0.0016 | 0.0016 | 0.0017 | 0.0019 | 0.0021 | 95% |
| Se–O | 1.678 | 1 | 0.0016 | 0.0016 | 0.0016 | 0.0017 | 0.0019 | 0.0022 | 95% |
| Se–O | 1.679 | 1 | 0.0016 | 0.0016 | 0.0016 | 0.0017 | 0.0019 | 0.0022 | 94% |
| Se–O | 1.680 | 1 | 0.0016 | 0.0016 | 0.0016 | 0.0017 | 0.0019 | 0.0022 | 94% |
| Se–O | 1.681 | 1 | 0.0016 | 0.0016 | 0.0016 | 0.0017 | 0.0020 | 0.0023 | 94% |
| Se–O | 1.681 | 1 | 0.0016 | 0.0016 | 0.0016 | 0.0017 | 0.0019 | 0.0022 | 95% |
| Se–O | 1.683 | 1 | 0.0016 | 0.0016 | 0.0016 | 0.0017 | 0.0019 | 0.0022 | 95% |
| Se–O | 1.684 | 1 | 0.0016 | 0.0016 | 0.0017 | 0.0018 | 0.0020 | 0.0023 | 93% |
| Se–O | 1.685 | 1 | 0.0016 | 0.0016 | 0.0016 | 0.0017 | 0.0019 | 0.0022 | 95% |
| Se–O | 1.685 | 1 | 0.0016 | 0.0016 | 0.0016 | 0.0017 | 0.0019 | 0.0022 | 95% |
| Se–O | 1.686 | 1 | 0.0016 | 0.0016 | 0.0016 | 0.0017 | 0.0019 | 0.0022 | 94% |
| Se–O | 1.687 | 1 | 0.0016 | 0.0016 | 0.0016 | 0.0017 | 0.0020 | 0.0023 | 95% |
| Se–O | 1.690 | 1 | 0.0016 | 0.0016 | 0.0016 | 0.0017 | 0.0020 | 0.0023 | 94% |
| Se–O | 1.692 | 1 | 0.0016 | 0.0016 | 0.0017 | 0.0017 | 0.0020 | 0.0023 | 93% |
| Se–O | 1.696 | 1 | 0.0017 | 0.0017 | 0.0017 | 0.0018 | 0.0021 | 0.0024 | 92% |
| Se–O | 1.697 | 1 | 0.0017 | 0.0017 | 0.0017 | 0.0018 | 0.0021 | 0.0024 | 92% |
| Se–O | 1.698 | 1 | 0.0017 | 0.0017 | 0.0017 | 0.0018 | 0.0021 | 0.0024 | 93% |
| Se–O | 1.699 | 1 | 0.0017 | 0.0017 | 0.0017 | 0.0018 | 0.0021 | 0.0024 | 91% |
| Se–O | 1.700 | 1 | 0.0017 | 0.0017 | 0.0017 | 0.0018 | 0.0021 | 0.0025 | 93% |
| Se–O | 1.701 | 1 | 0.0017 | 0.0017 | 0.0017 | 0.0018 | 0.0021 | 0.0024 | 92% |
| Se–O | 1.726 | 1 | 0.0018 | 0.0018 | 0.0019 | 0.0020 | 0.0023 | 0.0028 | 92% |
| Se–O | 1.727 | 1 | 0.0018 | 0.0018 | 0.0019 | 0.0020 | 0.0023 | 0.0028 | 92% |
| Pb–O | 2.321 | 1 | 0.0035 | 0.0040 | 0.0054 | 0.0072 | 0.0101 | 0.0132 | 77% |
| Pb–O | 2.328 | 1 | 0.0035 | 0.0041 | 0.0056 | 0.0075 | 0.0106 | 0.0138 | 76% |
| Pb–O | 2.363 | 1 | 0.0035 | 0.0044 | 0.0064 | 0.0088 | 0.0125 | 0.0164 | 65% |
| Pb–O | 2.365 | 1 | 0.0035 | 0.0044 | 0.0065 | 0.0088 | 0.0125 | 0.0164 | 65% |
| Pb–O | 2.369 | 1 | 0.0035 | 0.0045 | 0.0066 | 0.0090 | 0.0129 | 0.0168 | 65% |
| Pb–O | 2.379 | 1 | 0.0036 | 0.0047 | 0.0070 | 0.0096 | 0.0137 | 0.0180 | 62% |
| Pb–O | 2.682 | 1 | 0.0067 | 0.0110 | 0.0189 | 0.0274 | 0.0404 | 0.0535 | 24% |
| Pb–O | 2.734 | 1 | 0.0070 | 0.0119 | 0.0206 | 0.0299 | 0.0442 | 0.0585 | 19% |
| Pb–O | 2.762 | 1 | 0.0070 | 0.0124 | 0.0216 | 0.0314 | 0.0464 | 0.0615 | 19% |
| Pb–O | 2.832 | 1 | 0.0073 | 0.0134 | 0.0237 | 0.0345 | 0.0510 | 0.0676 | 14% |
| K–F | 2.509 | 1 | 0.0046 | 0.0052 | 0.0069 | 0.0092 | 0.0130 | 0.0170 | 56% |
| K–F | 2.512 | 1 | 0.0046 | 0.0052 | 0.0070 | 0.0093 | 0.0131 | 0.0171 | 55% |
| K–F | 2.538 | 1 | 0.0048 | 0.0054 | 0.0074 | 0.0099 | 0.0141 | 0.0184 | 52% |
| K–F | 2.548 | 1 | 0.0049 | 0.0055 | 0.0076 | 0.0102 | 0.0145 | 0.0189 | 52% |
| K–F | 2.704 | 1 | 0.0081 | 0.0106 | 0.0169 | 0.0241 | 0.0353 | 0.0466 | 46% |
| K–F | 2.712 | 1 | 0.0078 | 0.0100 | 0.0159 | 0.0226 | 0.0330 | 0.0436 | 41% |
| K–F | 2.713 | 1 | 0.0084 | 0.0110 | 0.0178 | 0.0254 | 0.0373 | 0.0493 | 45% |
| K–F | 2.714 | 1 | 0.0078 | 0.0100 | 0.0158 | 0.0224 | 0.0327 | 0.0432 | 41% |
| K–F | 2.738 | 1 | 0.0089 | 0.0127 | 0.0211 | 0.0303 | 0.0446 | 0.0591 | 38% |
| K–F | 2.743 | 1 | 0.0081 | 0.0105 | 0.0168 | 0.0240 | 0.0351 | 0.0463 | 39% |
| K–F | 2.750 | 1 | 0.0081 | 0.0106 | 0.0169 | 0.0241 | 0.0353 | 0.0467 | 39% |
| K–F | 2.754 | 1 | 0.0095 | 0.0135 | 0.0226 | 0.0326 | 0.0481 | 0.0637 | 34% |
| K–F | 2.757 | 1 | 0.0092 | 0.0137 | 0.0230 | 0.0333 | 0.0491 | 0.0650 | 33% |
| K–F | 2.777 | 1 | 0.0099 | 0.0145 | 0.0247 | 0.0358 | 0.0529 | 0.0701 | 30% |
| K–F | 2.803 | 1 | 0.0098 | 0.0144 | 0.0245 | 0.0355 | 0.0524 | 0.0695 | 29% |
| K–F | 2.816 | 1 | 0.0099 | 0.0144 | 0.0246 | 0.0356 | 0.0525 | 0.0696 | 28% |
| K–F | 2.857 | 1 | 0.0112 | 0.0184 | 0.0325 | 0.0475 | 0.0704 | 0.0934 | 9% |
| K–F | 2.889 | 1 | 0.0113 | 0.0184 | 0.0324 | 0.0473 | 0.0701 | 0.0931 | 8% |
| Ca–F | 2.225 | 1 | 0.0036 | 0.0038 | 0.0045 | 0.0056 | 0.0076 | 0.0097 | 69% |
| Ca–F | 2.226 | 1 | 0.0036 | 0.0038 | 0.0045 | 0.0056 | 0.0076 | 0.0097 | 69% |
| Ca–F | 2.241 | 1 | 0.0038 | 0.0039 | 0.0047 | 0.0059 | 0.0081 | 0.0104 | 68% |
| Ca–F | 2.244 | 1 | 0.0038 | 0.0039 | 0.0047 | 0.0060 | 0.0082 | 0.0105 | 68% |
| Pb–F | 2.863 | 1 | 0.0073 | 0.0122 | 0.0213 | 0.0310 | 0.0458 | 0.0608 | 21% |
| Pb–F | 2.880 | 1 | 0.0074 | 0.0125 | 0.0218 | 0.0317 | 0.0470 | 0.0623 | 22% |

Where a shell is narrow, a measurement sees its thermal σ² and the static variance of its lengths added together. By kind, and split at any gap of over 0.2 Å, these are:

| Pair | Contacts in the primitive cell | Mean length (Å) | Static variance (Å²) | Thermal σ² at 20 K (Å²) | At 300 K | Range of lengths (Å) | Range of σ² at 300 K |
| --- | --- | --- | --- | --- | --- | --- | --- |
| K–O | 69 | 2.902 | 0.0268 | 0.0099 | 0.0419 | 2.529 to 3.275 | 0.0119 to 0.1050 |
| Ca–O | 8 | 2.310 | 0.0002 | 0.0038 | 0.0075 | 2.289 to 2.331 | 0.0068 to 0.0081 |
| Se–O | 24 | 1.689 | 0.0002 | 0.0016 | 0.0017 | 1.668 to 1.727 | 0.0016 to 0.0020 |
| Pb–O from 2.32 Å | 6 | 2.354 | 0.0005 | 0.0035 | 0.0085 | 2.321 to 2.379 | 0.0072 to 0.0096 |
| Pb–O from 2.68 Å | 4 | 2.753 | 0.0029 | 0.0070 | 0.0308 | 2.682 to 2.832 | 0.0274 to 0.0345 |
| K–F | 18 | 2.713 | 0.0123 | 0.0082 | 0.0266 | 2.509 to 2.889 | 0.0092 to 0.0475 |
| Ca–F | 4 | 2.234 | 0.0001 | 0.0037 | 0.0058 | 2.225 to 2.244 | 0.0056 to 0.0060 |
| Pb–F | 2 | 2.872 | 0.0001 | 0.0073 | 0.0314 | 2.863 to 2.880 | 0.0310 to 0.0317 |

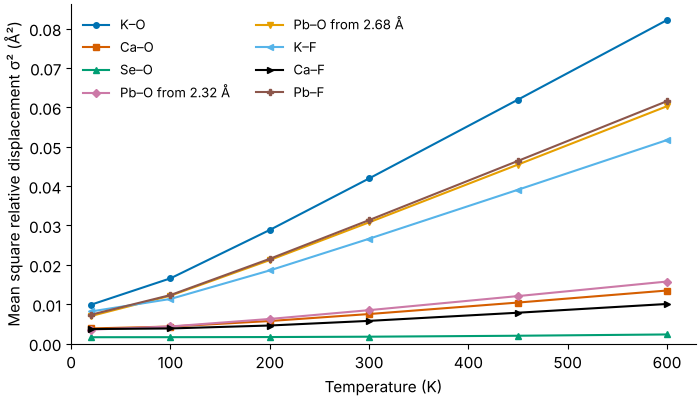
The mean σ² of each kind of near contact in F1. A stiff bond has a small value that rises slowly.

### Pair distribution

Every pair within 13.5 Å adds a Gaussian of variance σ² at its distance. With ρᵢⱼ(r) the pairs of two elements per Å and per atom, each counted from both of its atoms, ρ the atoms per Å³ and w an element's weight, G(r) = Σ wᵢ·wⱼ·ρᵢⱼ(r)/(⟨w⟩²·r) − 4πr·ρ. Here ρ = 1/17.012. For X-rays w is taken as the atomic number, and for neutrons it is the natural element's scattering length in pymatgen's table. At 300 K, in 1/Å²:

| r (Å) | X-rays | neutrons |
| --- | --- | --- |
| 1.20 | −0.89 | −0.89 |
| 1.30 | −0.96 | −0.96 |
| 1.40 | −1.03 | −1.03 |
| 1.50 | −1.11 | −1.11 |
| 1.60 | −0.63 | −0.27 |
| 1.70 | 2.76 | 5.43 |
| 1.80 | −1.14 | −1.01 |
| 1.90 | −1.40 | −1.40 |
| 2.00 | −1.47 | −1.47 |
| 2.10 | −1.46 | −1.43 |
| 2.20 | −1.04 | −0.91 |
| 2.30 | −0.46 | −0.33 |
| 2.40 | −0.62 | −0.56 |
| 2.50 | −0.89 | −0.38 |
| 2.60 | −0.57 | 1.11 |
| 2.70 | −0.52 | 0.73 |
| 2.80 | −0.68 | −0.22 |
| 2.90 | −0.83 | −0.36 |
| 3.00 | −1.00 | −0.28 |
| 3.10 | −1.15 | −0.17 |
| 3.20 | −1.22 | −0.20 |
| 3.30 | −0.85 | −0.25 |
| 3.40 | 0.67 | 0.01 |
| 3.50 | 2.80 | 0.54 |
| 3.60 | 4.47 | 1.03 |
| 3.70 | 4.92 | 1.20 |
| 3.80 | 3.81 | 0.87 |
| 3.90 | 2.20 | 0.28 |
| 4.00 | 0.66 | −0.38 |
| 4.10 | −0.39 | −0.78 |
| 4.20 | −0.90 | −0.84 |
| 4.30 | −1.09 | −0.72 |
| 4.40 | −1.12 | −0.50 |
| 4.50 | −1.10 | −0.23 |
| 4.60 | −0.98 | 0.12 |
| 4.70 | −0.72 | 0.50 |
| 4.80 | −0.61 | 0.69 |
| 4.90 | −0.86 | 0.54 |
| 5.00 | −1.17 | 0.27 |
| 5.10 | −1.24 | 0.13 |
| 5.20 | −1.14 | 0.14 |
| 5.30 | −1.01 | 0.17 |
| 5.40 | −0.92 | 0.14 |
| 5.50 | −0.89 | −0.03 |
| 5.60 | −1.07 | −0.37 |
| 5.70 | −1.40 | −0.78 |
| 5.80 | −1.43 | −0.92 |
| 5.90 | −0.91 | −0.62 |
| 6.00 | −0.12 | −0.11 |
| 6.10 | 0.68 | 0.38 |
| 6.20 | 1.25 | 0.67 |
| 6.30 | 1.48 | 0.65 |
| 6.40 | 1.68 | 0.52 |
| 6.50 | 2.10 | 0.40 |
| 6.60 | 2.39 | 0.26 |
| 6.70 | 2.05 | 0.04 |
| 6.80 | 1.07 | −0.26 |
| 6.90 | −0.16 | −0.55 |
| 7.00 | −1.08 | −0.71 |
| 7.10 | −1.18 | −0.55 |
| 7.20 | −0.32 | −0.03 |
| 7.30 | 0.80 | 0.50 |
| 7.40 | 1.15 | 0.58 |
| 7.50 | 0.63 | 0.31 |
| 7.60 | 0.07 | 0.08 |
| 7.70 | −0.03 | 0.08 |
| 7.80 | 0.01 | 0.13 |
| 7.90 | −0.28 | 0.01 |
| 8.00 | −0.90 | −0.20 |

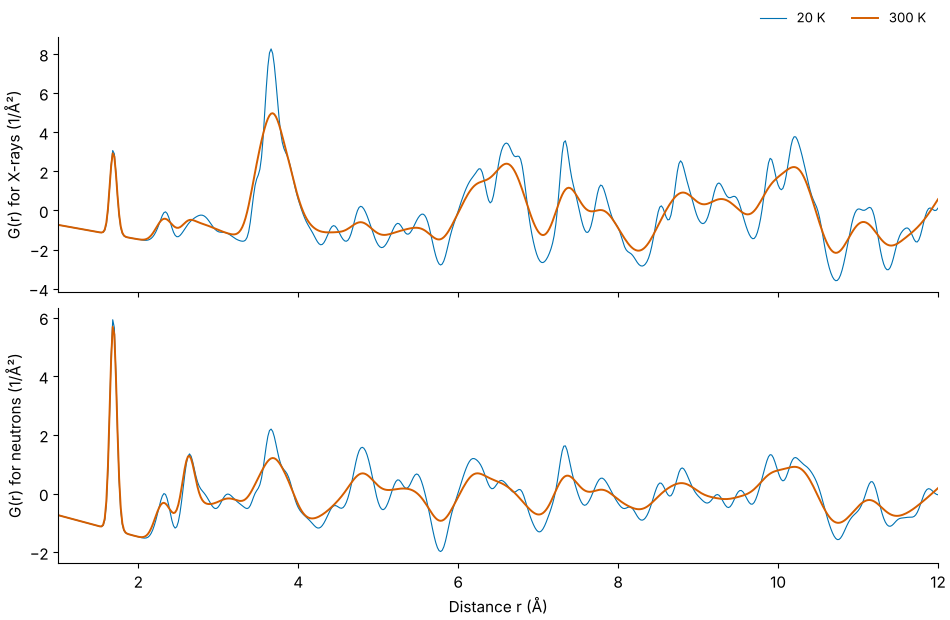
The reduced pair distribution function of F1 at 20 and 300 K, weighted for X-rays and for neutrons. The peaks' widths come from harmonic vibration alone, with no instrument's blur.

### Kinetic energies and isotopes

An atom's kinetic energy K is half of its share of every mode's energy, and its mean force constant is its mass times its mean square angular frequency. K exceeds the classical 3kT/2 by an amount that, when hot, goes as the force constant over the mass, so among one element's sites the stiffest draws the heavy isotopes most. Modes too soft to count elsewhere are given their classical energy here. For a nominal isotope one unit heavier than the element's mean mass m, whether or not it has one, ln β = (K/kT − 3/2)/(m + 1), to first order in the mass. For the first site below at 300 K that is (54.025/25.852 − 1.5)/(16.00 + 1) = 34.70×10⁻³. Between two phases at equilibrium the difference of their 1000 ln β is the vibrational part of the fractionation, per thousand. In the heaviest elements the nucleus's size matters more.

| Element | Atoms | Nearest neighbour (Å) | K at 20 K (meV) | K at 300 K | K at 600 K | Force constant (N/m) | 1000 ln β at 300 K | At 600 K |
| --- | --- | --- | --- | --- | --- | --- | --- | --- |
| O | 1 | 1.669 | 36.533 | 54.025 | 86.247 | 233 | 34.70 | 9.89 |
| O | 1 | 1.686 | 36.573 | 53.675 | 85.991 | 225 | 33.90 | 9.60 |
| O | 1 | 1.681 | 36.190 | 53.292 | 85.727 | 218 | 33.03 | 9.30 |
| O | 1 | 1.685 | 36.823 | 53.776 | 86.047 | 227 | 34.13 | 9.66 |
| O | 1 | 1.679 | 36.570 | 53.516 | 85.868 | 221 | 33.54 | 9.46 |
| O | 1 | 1.668 | 36.499 | 54.146 | 86.338 | 236 | 34.97 | 9.99 |
| O | 1 | 1.687 | 37.112 | 54.059 | 86.200 | 231 | 34.77 | 9.84 |
| O | 1 | 1.699 | 38.091 | 53.725 | 85.899 | 221 | 34.01 | 9.49 |
| O | 1 | 1.680 | 36.342 | 53.369 | 85.775 | 219 | 33.20 | 9.35 |
| O | 1 | 1.701 | 38.080 | 53.764 | 85.923 | 222 | 34.10 | 9.52 |
| O | 1 | 1.727 | 37.320 | 52.826 | 85.282 | 203 | 31.97 | 8.79 |
| O | 1 | 1.685 | 37.089 | 54.125 | 86.252 | 232 | 34.92 | 9.89 |
| O | 1 | 1.697 | 38.186 | 53.921 | 86.027 | 225 | 34.46 | 9.64 |
| O | 1 | 1.681 | 37.313 | 54.350 | 86.396 | 236 | 35.44 | 10.06 |
| O | 1 | 1.726 | 37.181 | 52.756 | 85.245 | 202 | 31.81 | 8.75 |
| O | 1 | 1.683 | 37.470 | 54.283 | 86.339 | 235 | 35.28 | 9.99 |
| O | 1 | 1.698 | 35.288 | 52.475 | 85.196 | 202 | 31.17 | 8.69 |
| O | 1 | 1.696 | 38.265 | 53.946 | 86.041 | 225 | 34.51 | 9.65 |
| O | 1 | 1.690 | 36.465 | 53.524 | 85.889 | 222 | 33.55 | 9.48 |
| O | 1 | 1.675 | 36.587 | 53.930 | 86.164 | 230 | 34.48 | 9.79 |
| O | 1 | 1.700 | 35.355 | 52.451 | 85.172 | 202 | 31.11 | 8.67 |
| O | 1 | 1.678 | 36.420 | 53.766 | 86.054 | 227 | 34.11 | 9.67 |
| O | 1 | 1.684 | 36.098 | 53.198 | 85.665 | 216 | 32.81 | 9.23 |
| O | 1 | 1.692 | 36.368 | 53.384 | 85.796 | 220 | 33.24 | 9.38 |
| F | 1 | 2.226 | 20.368 | 42.950 | 79.703 | 65 | 8.07 | 2.08 |
| F | 1 | 2.225 | 20.414 | 42.967 | 79.712 | 66 | 8.10 | 2.09 |
| F | 1 | 2.241 | 19.895 | 42.728 | 79.585 | 62 | 7.64 | 1.96 |
| F | 1 | 2.244 | 19.925 | 42.713 | 79.576 | 61 | 7.61 | 1.95 |
| K | 1 | 2.816 | 9.758 | 39.697 | 78.020 | 29 | 0.89 | 0.22 |
| K | 1 | 2.712 | 12.236 | 40.166 | 78.256 | 44 | 1.34 | 0.34 |
| K | 1 | 2.754 | 10.094 | 39.777 | 78.060 | 31 | 0.96 | 0.24 |
| K | 1 | 2.743 | 11.488 | 40.003 | 78.174 | 38 | 1.18 | 0.30 |
| K | 1 | 2.714 | 12.148 | 40.145 | 78.246 | 43 | 1.32 | 0.33 |
| K | 1 | 2.803 | 9.804 | 39.708 | 78.025 | 29 | 0.90 | 0.23 |
| K | 1 | 2.738 | 10.563 | 39.911 | 78.128 | 36 | 1.09 | 0.28 |
| K | 1 | 2.704 | 11.277 | 39.969 | 78.157 | 37 | 1.15 | 0.29 |
| K | 1 | 2.512 | 15.687 | 41.146 | 78.757 | 75 | 2.28 | 0.58 |
| K | 1 | 2.509 | 15.498 | 41.102 | 78.735 | 73 | 2.24 | 0.57 |
| K | 1 | 2.750 | 11.401 | 39.992 | 78.168 | 38 | 1.17 | 0.30 |
| K | 1 | 2.713 | 11.068 | 39.936 | 78.140 | 36 | 1.12 | 0.28 |
| Ca | 1 | 2.225 | 23.018 | 43.834 | 80.158 | 167 | 4.76 | 1.23 |
| Ca | 1 | 2.241 | 22.989 | 43.781 | 80.129 | 165 | 4.71 | 1.21 |
| Se | 1 | 1.668 | 24.412 | 47.195 | 82.262 | 617 | 4.07 | 1.14 |
| Se | 1 | 1.669 | 24.311 | 47.160 | 82.240 | 614 | 4.05 | 1.13 |
| Se | 1 | 1.679 | 24.045 | 47.189 | 82.263 | 617 | 4.07 | 1.14 |
| Se | 1 | 1.680 | 23.896 | 47.127 | 82.225 | 612 | 4.04 | 1.13 |
| Se | 1 | 1.681 | 24.029 | 47.187 | 82.262 | 617 | 4.07 | 1.14 |
| Se | 1 | 1.678 | 24.418 | 47.257 | 82.297 | 621 | 4.10 | 1.15 |
| Se | 1 | 1.675 | 24.489 | 47.279 | 82.311 | 623 | 4.11 | 1.15 |
| Se | 1 | 1.683 | 23.968 | 47.162 | 82.246 | 615 | 4.06 | 1.13 |
| Pb | 1 | 2.328 | 7.824 | 39.501 | 77.924 | 122 | 0.13 | 0.03 |
| Pb | 1 | 2.321 | 7.840 | 39.506 | 77.926 | 122 | 0.14 | 0.03 |

## Limits

As a test, six supercells were drawn from the harmonic phonons' own distribution of displacements, with zero-point motion. This is the rms force that the harmonic constants miss in them, as a share of the whole, at the first of 100, 300 and 600 K where it passes 40%. The test's supercell is smaller than the phonons', and has harmonic constants of its own. A large share need not shift an element's mean frequency much.

| T (K) | All atoms of F1 | O | F | K | Ca | Se | Pb |
| --- | --- | --- | --- | --- | --- | --- | --- |
| 300 | 48% | 52% | 37% | 63% | 31% | 43% | 36% |

The motion is harmonic, so the peaks are symmetric. These values have no error bar of their own. With the force constants interpolated between the supercell's own wave vectors, F1 has imaginary modes down to 0.46i THz, which are left out of any sum that meets them. At q = (0, 1/2, 0) in the conventional cell's reciprocal axes, interpolation gives 0.46i THz, and a supercell that holds that wave vector gives 0.16 THz. So that mode is an artefact of the interpolation. False softness tends to overstate the atoms' thermal motion, and makes other values that hang on the lowest modes less sure. In F1 48% of the rms force at 300 K isn't harmonic, so its values at that temperature and above are rough. No separate long-range electric term is added to the phonons, so the splitting of longitudinal from transverse optical modes is missing at Γ and rough near it. The K–O shell has no clear end, as the next distance after 3.275 Å is 3.363 Å. A shell ends at the widest gap in its distances that begins within 1.35 times the shortest. For loose contacts a small change of structure can move that end far, so their counts and means can't be compared between polymorphs. The Pb–F contacts stop at 2.880 Å, and the next is at 5.451 Å.
